# Band edges against the vacuum: CsNa5O3, polymorph S1

The nominal charges in CsNa5O3 are Cs +1, Na +1 and O -2.

## Set-up

The slabs are cut from polymorph S1, as DFT relaxed it. The slabs are those of the surface energies, with the same indices.

A crystal's levels have no zero of their own, so a slab ties them to the vacuum. A thin slab's own levels are moved by its faces and by confinement, so the crystal's edges are carried into it instead, by the potential at the cores of the atoms in its middle. The ionisation energy runs from the valence top to the vacuum, and the electron affinity from the conduction bottom. Both depend on the face, through its dipole.

## The crystal

In r²SCAN+rVV10 on a 6×6×2 mesh, VASP printed the potential at each atom's core, and the levels at the k-points of the two edges:

```
 average (electrostatic) potential at core
       1-119.2111       2-119.2111       3-118.9453       4-119.1984       5-119.1984
       6-118.9453       7 -50.5016       8 -50.5016       9 -50.4936      10 -50.4936
      11 -50.5016      12 -50.3651      13 -50.3651      14 -50.5016      15 -50.3651
      16 -50.3651      17 -76.4236      18 -76.4236

 k-point     1 :       0.0000    0.0000    0.0000
  band No.  band energies     occupation 
     60       1.7985      2.00000
     61       1.8281      2.00000
     62       1.8281      2.00000
     63       4.3162      0.00000
     64       5.0045      0.00000
     65       5.2716      0.00000
```

The highest filled level is 1.828 eV and the lowest empty one 4.316, on the crystal's own zero. The band structure of this state, which has more k-points and is given with its DFT results, found its top 0.000 eV above the mesh's, so at 1.828 eV, and a gap of 2.481.

## The (001) face

The slab has 18 atoms in 1 repeat of the crystal, and as cut is 16.2 Å thick. No thicker one was run in DFT.

This is VASP's electrostatic energy of an electron, averaged over planes, on the slab's own zero. Each pair is a height above the slab's middle in Å and the energy in eV.

```
−15.78 2.003; −15.28 2.003; −14.78 2.002; −14.28 2.001; −13.78 2.000; −13.28 1.998; −12.78 1.996; −12.28 1.991; −11.78 1.984; −11.28 1.972; −10.78 1.944; −10.28 1.871; −9.78 1.604; −9.28 0.386; −8.78 −4.269; −8.28 −8.372; −7.78 −5.698; −7.28 −0.177; −6.78 −1.936; −6.28 1.632; −5.78 −1.919; −5.28 −2.809; −4.78 1.160; −4.28 −0.528; −3.78 0.822; −3.28 0.037; −2.78 −3.303; −2.28 −0.946; −1.78 1.643; −1.28 −1.191; −0.78 1.871; −0.28 −2.290; 0.22 −2.708; 0.72 1.449; 1.22 −0.836; 1.72 1.111; 2.22 −0.349; 2.72 −3.345; 3.22 −0.564; 3.72 1.457; 4.22 −0.977; 4.72 1.678; 5.22 −2.453; 5.72 −2.370; 6.22 1.497; 6.72 −1.735; 7.22 −0.134; 7.72 −4.903; 8.22 −8.444; 8.72 −5.034; 9.22 0.035; 9.72 1.530; 10.22 1.853; 10.72 1.939; 11.22 1.969; 11.72 1.983; 12.22 1.991; 12.72 1.995; 13.22 1.998; 13.72 2.000; 14.22 2.001; 14.72 2.002; 15.22 2.003; 15.72 2.003
```

The vacuum level, read 1.5 Å from the cell's edge, is 2.002 eV. It changes by 0.001 eV over the next 0.7 Å inward.

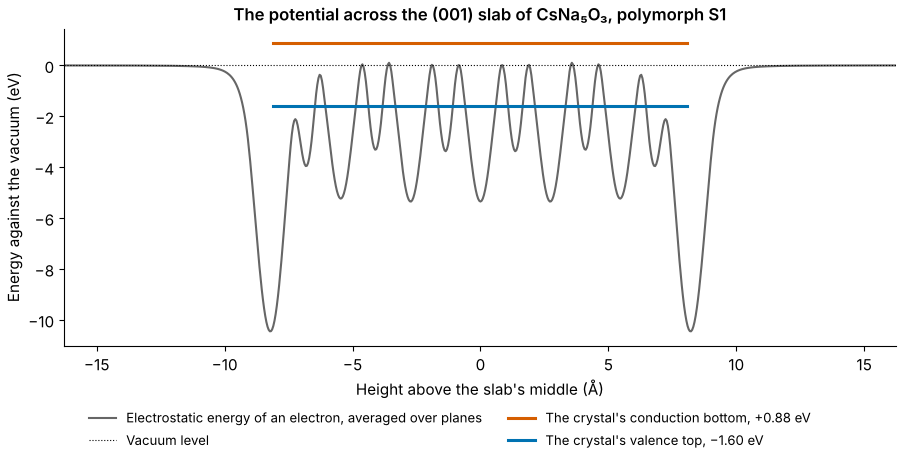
The potential across the (001) slab in r²SCAN+rVV10, with the crystal's band edges placed on it.

VASP printed the potential at each atom's core, and the levels at the k-points of the slab's highest filled one and its lowest empty one:

```
 average (electrostatic) potential at core
       1-120.3914       2-120.6070       3-120.6372       4-120.6372       5-120.6070
       6-120.3914       7 -51.7703       8 -51.7703       9 -51.9233      10 -51.9233
      11 -51.9279      12 -51.9279      13 -51.9233      14 -51.9233      15 -51.7703
      16 -51.7703      17 -78.0137      18 -78.0137

 k-point     1 :       0.0000    0.0000    0.0000
  band No.  band energies     occupation 
     60       0.3735      2.00000
     61       0.3735      2.00000
     62       0.3735      2.00000
     63       1.1812      0.00000
     64       1.2771      0.00000
     65       2.1857      0.00000
```

The potential at each atom's core, in eV, is compared with that at the same site of the crystal. The atoms marked as inner give the shift between the two zeros, and the others show how far the face's influence reaches.

| Atom | Height (Å) | In the slab | In the crystal | Shift | Inner |
| --- | --- | --- | --- | --- | --- |
| Cs 17 | −8.16 | −78.014 | −76.424 | −1.590 |  |
| O 1 | −6.79 | −120.391 | −118.945 | −1.446 |  |
| Na 7 | −5.46 | −51.770 | −50.365 | −1.405 |  |
| Na 8 | −5.46 | −51.770 | −50.365 | −1.405 |  |
| O 2 | −4.10 | −120.607 | −119.198 | −1.409 |  |
| Na 9 | −2.73 | −51.923 | −50.502 | −1.422 | yes |
| Na 10 | −2.73 | −51.923 | −50.502 | −1.422 | yes |
| O 3 | −1.36 | −120.637 | −119.211 | −1.426 | yes |
| Na 11 | 0.00 | −51.928 | −50.494 | −1.434 | yes |
| Na 12 | 0.00 | −51.928 | −50.494 | −1.434 | yes |
| O 4 | 1.36 | −120.637 | −119.211 | −1.426 | yes |
| Na 13 | 2.73 | −51.923 | −50.502 | −1.422 | yes |
| Na 14 | 2.73 | −51.923 | −50.502 | −1.422 | yes |
| O 5 | 4.10 | −120.607 | −119.198 | −1.409 |  |
| Na 15 | 5.46 | −51.770 | −50.365 | −1.405 |  |
| Na 16 | 5.46 | −51.770 | −50.365 | −1.405 |  |
| O 6 | 6.79 | −120.391 | −118.945 | −1.446 |  |
| Cs 18 | 8.16 | −78.014 | −76.424 | −1.590 |  |

The 8 inner atoms' mean shift is −1.426 eV, with a scatter of 0.005.

So the crystal's valence top lies at 1.828 + (−1.426) = 0.402 eV on the slab's zero. The ionisation energy is 2.002 − (0.402) = 1.600 eV. The electron affinity is that less the gap, 1.600 − 2.481 = −0.881 eV.

To test the mesh, the slab's starting geometry is run on 5×5×1 and on 6×6×1. The cores' potentials and the planar averages, on each in turn:

```
 average (electrostatic) potential at core
       1-120.4265       2-120.4225       3-120.3345       4-120.3345       5-120.4225
       6-120.4265       7 -51.6460       8 -51.6460       9 -51.6337      10 -51.6337
      11 -51.6212      12 -51.6212      13 -51.6337      14 -51.6337      15 -51.6460
      16 -51.6460      17 -78.1701      18 -78.1702

−14.78 1.880; −13.28 1.880; −11.78 1.870; −10.28 1.759; −8.78 −3.802; −7.28 −0.351; −5.78 −1.547; −4.28 −0.078; −2.78 −3.000; −1.28 −0.885; 0.22 −2.408; 1.72 1.419; 3.22 −0.341; 4.72 1.543; 6.22 1.191; 7.72 −5.703; 9.22 0.175; 10.72 1.824; 12.22 1.876; 13.72 1.880; 15.22 1.879

 average (electrostatic) potential at core
       1-120.4251       2-120.4215       3-120.3338       4-120.3338       5-120.4215
       6-120.4251       7 -51.6447       8 -51.6447       9 -51.6318      10 -51.6318
      11 -51.6185      12 -51.6185      13 -51.6318      14 -51.6318      15 -51.6447
      16 -51.6447      17 -78.1679      18 -78.1679

−14.78 1.877; −13.28 1.877; −11.78 1.868; −10.28 1.760; −8.78 −3.800; −7.28 −0.350; −5.78 −1.546; −4.28 −0.077; −2.78 −2.999; −1.28 −0.884; 0.22 −2.407; 1.72 1.420; 3.22 −0.340; 4.72 1.544; 6.22 1.192; 7.72 −5.702; 9.22 0.177; 10.72 1.824; 12.22 1.873; 13.72 1.877; 15.22 1.877
```

The vacuum level less the inner cores' mean is 1.880 − (−68.806) = 70.686 eV on the first, and 1.877 − (−68.804) = 70.681 on the second.

At each point of the relaxation the driver returned the mean vacuum level and the held cores' mean potential, in eV.

| Point | Vacuum | Cores | Difference |
| --- | --- | --- | --- |
| 1 | 1.880 | −68.806 | 70.686 |
| 2 | 2.009 | −69.125 | 71.134 |
| 3 | 2.002 | −69.103 | 71.105 |

For both energies the error in eV is 0.005 for the inner cores' scatter, 0.029 for the last step of the relaxation and 0.005 for the mesh, which combine as √(0.005² + 0.029² + 0.005²) = 0.030. The slab's highest filled level lies 0.03 eV below the crystal's valence top. Within the atoms' spheres it is 93% O p and 3% Cs p, with 97% on the 22% of the atoms that lie within 2.5 Å of the outermost. The slab's lowest empty level lies 1.70 eV below the crystal's conduction bottom. Next to none of it lies within the atoms' spheres, so it is mostly in the vacuum.

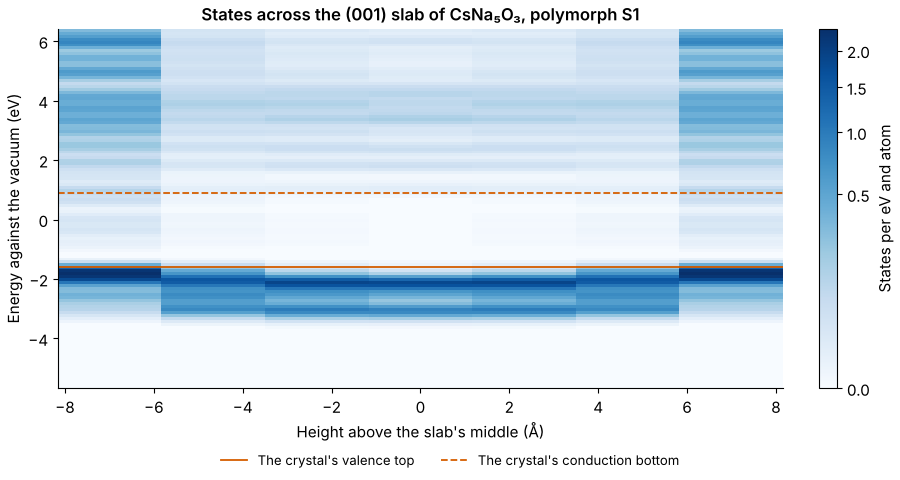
The density of states in slices across the (001) slab in r²SCAN+rVV10, counting only what lies within the atoms' spheres, with each atom shared between its two nearest slices. It comes from a 5×5×1 mesh with each level broadened by a Gaussian of 0.1 eV, so edges are blurred and a wide band can show false dips. The colour scale is stretched at its low end, so that faint states show.

These are the states per eV and atom near the edges, by slices of height in Å, for the upper half of the slab. Energies are in eV from the crystal's valence top.

| Energy | −1.2 to 1.2 | 1.2 to 3.5 | 3.5 to 5.8 | 5.8 to 8.2 |
| --- | --- | --- | --- | --- |
| −2.43 | 0.000 | 0.000 | 0.000 | 0.000 |
| −2.23 | 0.000 | 0.000 | 0.000 | 0.000 |
| −2.03 | 0.000 | 0.000 | 0.000 | 0.000 |
| −1.83 | 0.043 | 0.038 | 0.017 | 0.002 |
| −1.63 | 0.458 | 0.428 | 0.234 | 0.026 |
| −1.43 | 0.902 | 0.991 | 0.825 | 0.116 |
| −1.23 | 0.298 | 0.428 | 0.575 | 0.154 |
| −1.03 | 0.356 | 0.490 | 0.735 | 0.357 |
| −0.83 | 0.675 | 0.741 | 0.695 | 0.299 |
| −0.63 | 1.647 | 1.627 | 1.051 | 0.529 |
| −0.43 | 1.305 | 1.493 | 1.575 | 1.793 |
| −0.23 | 0.141 | 0.252 | 0.672 | 2.341 |
| −0.03 | 0.012 | 0.039 | 0.234 | 1.367 |
| 0.17 | 0.000 | 0.001 | 0.008 | 0.057 |
| 0.37 | 0.000 | 0.000 | 0.000 | 0.000 |
| 0.57 | 0.000 | 0.000 | 0.000 | 0.000 |
| 0.77 | 0.000 | 0.000 | 0.000 | 0.005 |
| 0.97 | 0.000 | 0.000 | 0.000 | 0.004 |
| 1.17 | 0.000 | 0.000 | 0.001 | 0.023 |
| 1.37 | 0.000 | 0.000 | 0.001 | 0.020 |
| 1.57 | 0.000 | 0.000 | 0.001 | 0.030 |
| 1.77 | 0.000 | 0.000 | 0.001 | 0.011 |
| 1.97 | 0.000 | 0.000 | 0.000 | 0.002 |
| 2.17 | 0.000 | 0.000 | 0.001 | 0.043 |
| 2.37 | 0.000 | 0.000 | 0.001 | 0.044 |
| 2.57 | 0.009 | 0.008 | 0.008 | 0.116 |
| 2.77 | 0.004 | 0.003 | 0.002 | 0.021 |
| 2.97 | 0.000 | 0.000 | 0.002 | 0.026 |
| 3.17 | 0.004 | 0.003 | 0.003 | 0.032 |
| 3.37 | 0.050 | 0.043 | 0.026 | 0.085 |
| 3.57 | 0.017 | 0.018 | 0.015 | 0.132 |
| 3.77 | 0.012 | 0.011 | 0.008 | 0.057 |
| 3.97 | 0.058 | 0.057 | 0.040 | 0.163 |
| 4.17 | 0.023 | 0.036 | 0.038 | 0.217 |
| 4.37 | 0.010 | 0.013 | 0.016 | 0.129 |
| 4.57 | 0.029 | 0.049 | 0.054 | 0.341 |
| 4.77 | 0.046 | 0.043 | 0.040 | 0.300 |
| 4.97 | 0.167 | 0.140 | 0.105 | 0.506 |

## The (103) face

The slab has 72 atoms in 4 repeats of the crystal, and as cut is 13.0 Å thick. No thicker one was run in DFT.

This is VASP's electrostatic energy of an electron, averaged over planes, on the slab's own zero. Each pair is a height above the slab's middle in Å and the energy in eV.

```
−14.21 1.880; −13.71 1.880; −13.21 1.880; −12.71 1.880; −12.21 1.879; −11.71 1.879; −11.21 1.879; −10.71 1.879; −10.21 1.879; −9.71 1.879; −9.21 1.875; −8.71 1.862; −8.21 1.810; −7.71 1.584; −7.21 0.682; −6.71 −0.626; −6.21 −1.476; −5.71 −1.289; −5.21 −1.330; −4.71 −1.878; −4.21 −2.721; −3.71 −3.136; −3.21 −2.951; −2.71 −1.899; −2.21 −1.756; −1.71 −1.583; −1.21 −1.780; −0.71 −2.108; −0.21 −3.261; 0.29 −3.094; 0.79 −1.984; 1.29 −1.753; 1.79 −1.616; 2.29 −1.754; 2.79 −2.035; 3.29 −3.076; 3.79 −3.086; 4.29 −2.579; 4.79 −1.812; 5.29 −1.173; 5.79 −1.455; 6.29 −1.325; 6.79 −0.420; 7.29 0.913; 7.79 1.652; 8.29 1.825; 8.79 1.866; 9.29 1.876; 9.79 1.879; 10.29 1.879; 10.79 1.879; 11.29 1.879; 11.79 1.879; 12.29 1.879; 12.79 1.880; 13.29 1.880; 13.79 1.880; 14.29 1.880
```

The vacuum level, read 1.5 Å from the cell's edge, is 1.880 eV. It changes by 0.000 eV over the next 0.7 Å inward.

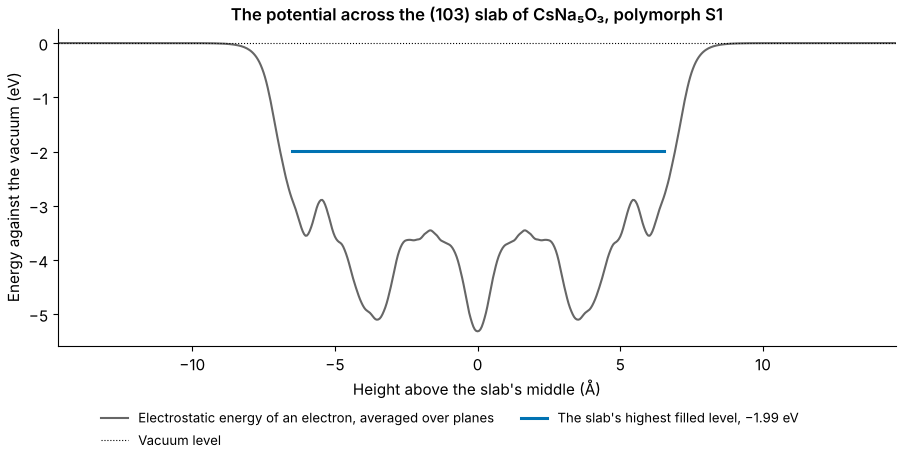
The potential across the (103) slab in r²SCAN+rVV10, with the slab's own highest filled level.

VASP printed the potential at each atom's core, and the levels at the k-points of the slab's highest filled one and its lowest empty one:

```
 average (electrostatic) potential at core
       1-122.2793       2-122.0130       3-121.6908       4-121.4488       5-121.2356
       6-120.8242       7-121.7787       8-121.6122       9-121.4120      10-121.3051
      11-121.1640      12-121.0782      13-121.0786      14-121.1642      15-121.3051
      16-121.4119      17-121.6119      18-121.7785      19-120.8243      20-121.2356
      21-121.4488      22-121.6907      23-122.0128      24-122.2793      25 -53.9553
      26 -53.7103      27 -53.4474      28 -53.2070      29 -53.0850      30 -53.3437
      31 -52.9715      32 -52.7015      33 -52.5095      34 -52.1124      35 -53.0879
      36 -52.9037      37 -52.6874      38 -52.5740      39 -52.1182      40 -52.8275
      41 -52.7186      42 -52.6282      43 -52.5567      44 -52.4488      45 -52.4493
      46 -52.5568      47 -52.6281      48 -52.7184      49 -52.8270      50 -52.1185
      51 -52.5741      52 -52.6874      53 -52.9036      54 -53.0876      55 -52.1124
      56 -52.5093      57 -52.7015      58 -52.9713      59 -53.3435      60 -53.0849
      61 -53.2069      62 -53.4475      63 -53.7103      64 -53.9551      65 -80.0033
      66 -78.4245      67 -79.5408      68 -78.9417      69 -78.9420      70 -79.5408
      71 -78.4248      72 -80.0034

 k-point     1 :       0.0000    0.0000    0.0000
  band No.  band energies     occupation 
    246      -0.2573      2.00000
    247      -0.1142      2.00000
    248      -0.1129      2.00000
    249       0.8147      0.00000
    250       0.8546      0.00000
    251       1.3213      0.00000
```

The potential at each atom's core, in eV, is compared with that at the same site of the crystal. The atoms marked as inner give the shift between the two zeros, and the others show how far the face's influence reaches.

| Atom | Height (Å) | In the slab | In the crystal | Shift | Inner |
| --- | --- | --- | --- | --- | --- |
| Cs 65 | −6.54 | −80.003 | −76.424 | −3.580 |  |
| Na 25 | −6.41 | −53.955 | −50.365 | −3.590 |  |
| Na 26 | −6.00 | −53.710 | −50.502 | −3.209 |  |
| O 1 | −5.85 | −122.279 | −118.945 | −3.334 |  |
| Na 27 | −5.80 | −53.447 | −50.494 | −2.954 |  |
| Na 28 | −5.59 | −53.207 | −50.502 | −2.705 |  |
| Na 29 | −5.36 | −53.085 | −50.365 | −2.720 |  |
| O 2 | −5.29 | −122.013 | −119.198 | −2.815 |  |
| O 3 | −5.07 | −121.691 | −119.211 | −2.480 |  |
| O 4 | −4.85 | −121.449 | −119.211 | −2.238 |  |
| O 5 | −4.64 | −121.236 | −119.198 | −2.037 |  |
| Na 30 | −4.63 | −53.344 | −50.365 | −2.979 |  |
| Na 31 | −4.34 | −52.971 | −50.502 | −2.470 |  |
| O 6 | −4.26 | −120.824 | −118.945 | −1.879 |  |
| Na 32 | −4.13 | −52.702 | −50.494 | −2.208 |  |
| Na 33 | −3.93 | −52.510 | −50.502 | −2.008 |  |
| Na 34 | −3.74 | −52.112 | −50.365 | −1.747 |  |
| Cs 66 | −3.68 | −78.424 | −76.424 | −2.001 |  |
| Cs 67 | −3.15 | −79.541 | −76.424 | −3.117 |  |
| Na 35 | −2.94 | −53.088 | −50.365 | −2.723 |  |
| Na 36 | −2.69 | −52.904 | −50.502 | −2.402 |  |
| Na 37 | −2.48 | −52.687 | −50.494 | −2.194 |  |
| Na 38 | −2.25 | −52.574 | −50.502 | −2.072 | yes |
| O 7 | −2.25 | −121.779 | −118.945 | −2.833 | yes |
| Na 39 | −2.02 | −52.118 | −50.365 | −1.753 | yes |
| O 8 | −1.99 | −121.612 | −119.198 | −2.414 | yes |
| O 9 | −1.77 | −121.412 | −119.211 | −2.201 | yes |
| O 10 | −1.54 | −121.305 | −119.211 | −2.094 | yes |
| O 11 | −1.31 | −121.164 | −119.198 | −1.966 | yes |
| Na 40 | −1.29 | −52.828 | −50.365 | −2.462 | yes |
| O 12 | −1.06 | −121.078 | −118.945 | −2.133 | yes |
| Na 41 | −1.05 | −52.719 | −50.502 | −2.217 | yes |
| Na 42 | −0.83 | −52.628 | −50.494 | −2.135 | yes |
| Na 43 | −0.60 | −52.557 | −50.502 | −2.055 | yes |
| Na 44 | −0.36 | −52.449 | −50.365 | −2.084 | yes |
| Cs 68 | −0.10 | −78.942 | −76.424 | −2.518 | yes |
| Cs 69 | 0.10 | −78.942 | −76.424 | −2.518 | yes |
| Na 45 | 0.36 | −52.449 | −50.365 | −2.084 | yes |
| Na 46 | 0.60 | −52.557 | −50.502 | −2.055 | yes |
| Na 47 | 0.83 | −52.628 | −50.494 | −2.135 | yes |
| Na 48 | 1.05 | −52.718 | −50.502 | −2.217 | yes |
| O 13 | 1.06 | −121.079 | −118.945 | −2.133 | yes |
| Na 49 | 1.29 | −52.827 | −50.365 | −2.462 | yes |
| O 14 | 1.31 | −121.164 | −119.198 | −1.966 | yes |
| O 15 | 1.54 | −121.305 | −119.211 | −2.094 | yes |
| O 16 | 1.77 | −121.412 | −119.211 | −2.201 | yes |
| O 17 | 1.99 | −121.612 | −119.198 | −2.413 | yes |
| Na 50 | 2.02 | −52.118 | −50.365 | −1.753 | yes |
| O 18 | 2.25 | −121.778 | −118.945 | −2.833 | yes |
| Na 51 | 2.25 | −52.574 | −50.502 | −2.072 | yes |
| Na 52 | 2.48 | −52.687 | −50.494 | −2.194 |  |
| Na 53 | 2.69 | −52.904 | −50.502 | −2.402 |  |
| Na 54 | 2.94 | −53.088 | −50.365 | −2.723 |  |
| Cs 70 | 3.15 | −79.541 | −76.424 | −3.117 |  |
| Cs 71 | 3.68 | −78.425 | −76.424 | −2.001 |  |
| Na 55 | 3.74 | −52.112 | −50.365 | −1.747 |  |
| Na 56 | 3.93 | −52.509 | −50.502 | −2.008 |  |
| Na 57 | 4.13 | −52.702 | −50.494 | −2.208 |  |
| O 19 | 4.26 | −120.824 | −118.945 | −1.879 |  |
| Na 58 | 4.34 | −52.971 | −50.502 | −2.470 |  |
| Na 59 | 4.63 | −53.343 | −50.365 | −2.978 |  |
| O 20 | 4.64 | −121.236 | −119.198 | −2.037 |  |
| O 21 | 4.85 | −121.449 | −119.211 | −2.238 |  |
| O 22 | 5.07 | −121.691 | −119.211 | −2.480 |  |
| O 23 | 5.29 | −122.013 | −119.198 | −2.814 |  |
| Na 60 | 5.36 | −53.085 | −50.365 | −2.720 |  |
| Na 61 | 5.59 | −53.207 | −50.502 | −2.705 |  |
| Na 62 | 5.80 | −53.447 | −50.494 | −2.954 |  |
| O 24 | 5.85 | −122.279 | −118.945 | −3.334 |  |
| Na 63 | 6.00 | −53.710 | −50.502 | −3.209 |  |
| Na 64 | 6.41 | −53.955 | −50.365 | −3.590 |  |
| Cs 72 | 6.54 | −80.003 | −76.424 | −3.580 |  |

The 28 inner atoms' mean shift is −2.210 eV, with a scatter of 0.259.

No band edges are taken from this face, since the inner cores' shifts scatter by 0.26 eV, so its middle isn't like the crystal. Its own highest filled level lies 1.99 eV under the vacuum.

## The hybrid's correction

A semilocal functional usually puts a crystal's filled levels too high and its gap too narrow. The effect of the hybrid HSE06 is found on a thin slab of 18 atoms cut on (001) and relaxed in PET-MAD, and on the crystal. Each is run in both functionals at one geometry, cutoff (500 eV) and mesh, so that those errors cancel. The slab gives the move of the valence top against the vacuum, and the crystal the change of the gap.

The thin slab in r²SCAN+rVV10, with its cycles, its levels at the two edges and its planar average:

```
       N       E                     dE             d eps       ncg     rms          rms(c)
DAV:   1    -0.144382810346E+03   -0.14438E+03   -0.29929E+00  1275   0.112E+01    0.391E+00
DAV:   2    -0.144336207715E+03    0.46603E-01   -0.26302E-01  1395   0.270E+00    0.321E+00
DAV:   3    -0.144308145150E+03    0.28063E-01   -0.30062E-01  1470   0.246E+00    0.153E+00
DAV:   4    -0.144300964538E+03    0.71806E-02   -0.19158E-01  1395   0.187E+00    0.133E+00
DAV:   5    -0.144290043061E+03    0.10921E-01   -0.10534E-02  1230   0.605E-01    0.821E-01
DAV:   6    -0.144281913490E+03    0.81296E-02   -0.21006E-02  1455   0.703E-01    0.541E-01
DAV:   7    -0.144281325608E+03    0.58788E-03   -0.26295E-03  1395   0.379E-01    0.341E-01
DAV:   8    -0.144281205220E+03    0.12039E-03   -0.51465E-04  1440   0.124E-01    0.256E-01
DAV:   9    -0.144280601918E+03    0.60330E-03   -0.33374E-04  1305   0.365E-01    0.115E-01
DAV:  10    -0.144280470994E+03    0.13092E-03   -0.24420E-04  1710   0.204E-01    0.371E-02
DAV:  11    -0.144280525023E+03   -0.54029E-04   -0.18430E-04  1620   0.161E-01    0.356E-02
DAV:  12    -0.144280515486E+03    0.95366E-05   -0.65147E-05  1560   0.761E-02    0.380E-02
DAV:  13    -0.144280583736E+03   -0.68250E-04   -0.10762E-05  1065   0.680E-02    0.340E-02
DAV:  14    -0.144280594437E+03   -0.10702E-04   -0.21789E-05  1215   0.626E-02    0.210E-02
DAV:  15    -0.144280601235E+03   -0.67978E-05   -0.29538E-05  1305   0.312E-02    0.669E-03
DAV:  16    -0.144280603053E+03   -0.18176E-05   -0.49772E-06   855   0.117E-02
   1 F= -.14428060E+03 E0= -.14428060E+03  d E =-.161080E-12

 k-point     3 :       0.4000    0.0000    0.0000
  band No.  band energies     occupation 
     60       0.2792      2.00000
     61       0.2953      2.00000
     62       0.3269      2.00000
     63       2.5184      0.00000
     64       2.5466      0.00000
     65       3.6248      0.00000

 k-point     1 :       0.0000    0.0000    0.0000
  band No.  band energies     occupation 
     60       0.3177      2.00000
     61       0.3199      2.00000
     62       0.3199      2.00000
     63       1.1006      0.00000
     64       1.1590      0.00000
     65       2.2665      0.00000

−15.78 1.877; −15.28 1.877; −14.78 1.878; −14.28 1.878; −13.78 1.878; −13.28 1.878; −12.78 1.877; −12.28 1.874; −11.78 1.868; −11.28 1.856; −10.78 1.828; −10.28 1.758; −9.78 1.520; −9.28 0.474; −8.78 −3.801; −8.28 −8.389; −7.78 −6.454; −7.28 −0.350; −6.78 −1.880; −6.28 0.970; −5.78 −1.546; −5.28 −2.807; −4.78 0.984; −4.28 −0.077; −3.78 0.475; −3.28 0.233; −2.78 −2.999; −2.28 −0.632; −1.78 1.954; −1.28 −0.883; −0.78 2.174; −0.28 −1.988; 0.22 −2.407; 0.72 1.752; 1.22 −0.529; 1.72 1.421; 2.22 −0.036; 2.72 −3.037; 3.22 −0.339; 3.72 1.130; 4.22 −0.628; 4.72 1.543; 5.22 −2.508; 5.72 −2.015; 6.22 1.192; 6.72 −1.991; 7.22 0.039; 7.72 −5.702; 8.22 −8.572; 8.72 −4.580; 9.22 0.176; 9.72 1.456; 10.22 1.742; 10.72 1.823; 11.22 1.853; 11.72 1.867; 12.22 1.874; 12.72 1.877; 13.22 1.878; 13.72 1.878; 14.22 1.878; 14.72 1.878; 15.22 1.877; 15.72 1.877
```

The crystal in r²SCAN+rVV10:

```
       N       E                     dE             d eps       ncg     rms          rms(c)
DAV:   1    -0.144609715851E+03   -0.14461E+03   -0.26473E+00  1305   0.130E+01    0.272E+00
DAV:   2    -0.144578983223E+03    0.30733E-01   -0.35258E-01  1395   0.382E+00    0.213E+00
DAV:   3    -0.144566008712E+03    0.12975E-01   -0.38236E-02  1560   0.147E+00    0.752E-01
DAV:   4    -0.144561362849E+03    0.46459E-02   -0.77058E-03  1530   0.727E-01    0.379E-01
DAV:   5    -0.144561203593E+03    0.15926E-03   -0.18313E-03  1320   0.267E-01    0.260E-01
DAV:   6    -0.144560280832E+03    0.92276E-03   -0.84361E-04  1515   0.536E-01    0.197E-01
DAV:   7    -0.144560175928E+03    0.10490E-03   -0.47792E-04  1455   0.179E-01    0.199E-02
DAV:   8    -0.144560162229E+03    0.13699E-04   -0.47951E-05  1380   0.673E-02    0.920E-03
DAV:   9    -0.144560167198E+03   -0.49685E-05   -0.48226E-06   990   0.419E-02
   1 F= -.14456017E+03 E0= -.14456017E+03  d E =-.614243E-15

 k-point     1 :       0.0000    0.0000    0.0000
  band No.  band energies     occupation 
     60       1.8002      2.00000
     61       1.8302      2.00000
     62       1.8302      2.00000
     63       4.3133      0.00000
     64       5.0059      0.00000
     65       5.2705      0.00000
```

The thin slab in HSE06, with its cycles, its levels at the two edges and its planar average:

```
       N       E                     dE             d eps       ncg     rms          rms(c)
DAV:   1    -0.823298727548E+02   -0.82330E+02   -0.27750E+00  1425   0.962E+00    0.114E+01
DAV:   2    -0.823336783413E+02   -0.38056E-02   -0.24876E-01  1365   0.244E+00    0.114E+01
DAV:   3    -0.822892537788E+02    0.44425E-01   -0.94562E-02  1530   0.131E+00    0.866E+00
DAV:   4    -0.823229051877E+02   -0.33651E-01   -0.17797E-01  1530   0.196E+00    0.562E+00
DAV:   5    -0.822871153898E+02    0.35790E-01   -0.22224E-02  1305   0.790E-01    0.945E-01
DAV:   6    -0.822816876255E+02    0.54278E-02   -0.22744E-01  1650   0.188E+00    0.848E-01
DAV:   7    -0.822798658235E+02    0.18218E-02   -0.12447E-02  1245   0.499E-01    0.775E-01
DAV:   8    -0.822755790475E+02    0.42868E-02   -0.94931E-03  1515   0.418E-01    0.486E-01
DAV:   9    -0.822761930334E+02   -0.61399E-03   -0.69591E-03  1545   0.353E-01    0.140E-01
DAV:  10    -0.822769886896E+02   -0.79566E-03   -0.28321E-03  1545   0.199E-01    0.243E-01
DAV:  11    -0.822760846284E+02    0.90406E-03   -0.15136E-03  1470   0.217E-01    0.571E-02
DAV:  12    -0.822761866280E+02   -0.10200E-03   -0.43644E-04  1335   0.776E-02    0.309E-02
DAV:  13    -0.822762543323E+02   -0.67704E-04   -0.69743E-05  1350   0.532E-02    0.699E-02
DAV:  14    -0.822763163123E+02   -0.61980E-04   -0.43328E-04  1140   0.110E-01    0.492E-02
DAV:  15    -0.822763421084E+02   -0.25796E-04   -0.51578E-05  1035   0.275E-02    0.474E-02
DAV:  16    -0.822763290895E+02    0.13019E-04   -0.15422E-04  1140   0.660E-02    0.761E-03
DAV:  17    -0.822763623781E+02   -0.33289E-04   -0.38468E-05  1050   0.199E-02    0.154E-02
DAV:  18    -0.822763671828E+02   -0.48047E-05   -0.10139E-05  1185   0.157E-02    0.113E-02
DAV:  19    -0.822763790561E+02   -0.11873E-04   -0.25335E-05  1200   0.284E-02    0.964E-03
DAV:  20    -0.822763894136E+02   -0.10358E-04   -0.65055E-06  1185   0.157E-02    0.107E-02
DAV:  21    -0.822763951297E+02   -0.57160E-05   -0.91157E-07   885   0.535E-03    0.843E-03
DAV:  22    -0.822764109241E+02   -0.15794E-04   -0.23966E-05  1185   0.196E-02    0.149E-02
DAV:  23    -0.822764145067E+02   -0.35826E-05   -0.12769E-06   900   0.757E-03    0.993E-03
DAV:  24    -0.822764143522E+02    0.15448E-06   -0.74933E-07   900   0.578E-03
   1 F= -.82276414E+02 E0= -.82276414E+02  d E =-.137867E-12

 k-point     3 :       0.4000    0.0000    0.0000
  band No.  band energies     occupation 
     60      -0.2815      2.00000
     61      -0.2784      2.00000
     62      -0.2432      2.00000
     63       2.4960      0.00000
     64       2.5407      0.00000
     65       3.4373      0.00000

 k-point     1 :       0.0000    0.0000    0.0000
  band No.  band energies     occupation 
     60      -0.2689      2.00000
     61      -0.2571      2.00000
     62      -0.2571      2.00000
     63       1.0422      0.00000
     64       1.1224      0.00000
     65       1.9670      0.00000

−15.78 1.713; −15.28 1.713; −14.78 1.713; −14.28 1.713; −13.78 1.713; −13.28 1.712; −12.78 1.711; −12.28 1.710; −11.78 1.708; −11.28 1.702; −10.78 1.685; −10.28 1.632; −9.78 1.420; −9.28 0.417; −8.78 −3.789; −8.28 −8.321; −7.78 −6.331; −7.28 −0.241; −6.78 −1.751; −6.28 1.079; −5.78 −1.411; −5.28 −2.681; −4.78 1.115; −4.28 0.044; −3.78 0.595; −3.28 0.362; −2.78 −2.882; −2.28 −0.500; −1.78 2.073; −1.28 −0.759; −0.78 2.286; −0.28 −1.858; 0.22 −2.276; 0.72 1.873; 1.22 −0.401; 1.72 1.536; 2.22 0.095; 2.72 −2.914; 3.22 −0.211; 3.72 1.244; 4.22 −0.505; 4.72 1.662; 5.22 −2.384; 5.72 −1.881; 6.22 1.308; 6.72 −1.874; 7.22 0.156; 7.72 −5.578; 8.22 −8.499; 8.72 −4.558; 9.22 0.127; 9.72 1.360; 10.22 1.618; 10.72 1.681; 11.22 1.700; 11.72 1.707; 12.22 1.710; 12.72 1.711; 13.22 1.712; 13.72 1.712; 14.22 1.713; 14.72 1.713; 15.22 1.713; 15.72 1.713
```

The crystal in HSE06:

```
       N       E                     dE             d eps       ncg     rms          rms(c)
DAV:   1    -0.824095713612E+02   -0.82410E+02   -0.26892E+00  1455   0.101E+01    0.104E+01
DAV:   2    -0.823708541495E+02    0.38717E-01   -0.35263E-01  1350   0.324E+00    0.110E+01
DAV:   3    -0.826805236624E+02   -0.30967E+00   -0.27148E-01  1470   0.252E+00    0.183E+01
DAV:   4    -0.822543032782E+02    0.42622E+00   -0.43353E-01  1395   0.367E+00    0.453E+00
DAV:   5    -0.822989574106E+02   -0.44654E-01   -0.20659E-01  1455   0.150E+00    0.205E+00
DAV:   6    -0.823012461527E+02   -0.22887E-02   -0.83663E-03  1350   0.402E-01    0.219E+00
DAV:   7    -0.822990457188E+02    0.22004E-02   -0.93702E-04  1620   0.161E-01    0.204E+00
DAV:   8    -0.822955424794E+02    0.35032E-02   -0.12273E-02  1635   0.494E-01    0.131E+00
DAV:   9    -0.823053408573E+02   -0.97984E-02   -0.36450E-02  1440   0.840E-01    0.774E-01
DAV:  10    -0.823014653819E+02    0.38755E-02   -0.29493E-03  1305   0.270E-01    0.632E-01
DAV:  11    -0.822968377909E+02    0.46276E-02   -0.38525E-03  1740   0.289E-01    0.413E-01
DAV:  12    -0.822970221980E+02   -0.18441E-03   -0.12846E-03  1545   0.148E-01    0.316E-01
DAV:  13    -0.822952159108E+02    0.18063E-02   -0.51916E-03  1500   0.285E-01    0.153E-01
DAV:  14    -0.822957591674E+02   -0.54326E-03   -0.16091E-03  1530   0.147E-01    0.773E-02
DAV:  15    -0.822956634316E+02    0.95736E-04   -0.13092E-04  1530   0.749E-02    0.388E-02
DAV:  16    -0.822956737512E+02   -0.10320E-04   -0.32157E-04  1710   0.979E-02    0.108E-01
DAV:  17    -0.822956620356E+02    0.11716E-04   -0.31921E-05  1515   0.332E-02    0.886E-02
DAV:  18    -0.822956580219E+02    0.40137E-05   -0.12771E-05  1335   0.171E-02    0.559E-02
DAV:  19    -0.822956629853E+02   -0.49634E-05   -0.38494E-05  1395   0.372E-02    0.230E-02
DAV:  20    -0.822956605560E+02    0.24293E-05   -0.33477E-06  1095   0.122E-02    0.134E-02
DAV:  21    -0.822956572458E+02    0.33102E-05   -0.48445E-06  1215   0.106E-02    0.711E-03
DAV:  22    -0.822956575768E+02   -0.33095E-06   -0.12146E-06   855   0.619E-03
   1 F= -.82295658E+02 E0= -.82295658E+02  d E =-.134333E-19

 k-point     1 :       0.0000    0.0000    0.0000
  band No.  band energies     occupation 
     60       1.1092      2.00000
     61       1.1376      2.00000
     62       1.1376      2.00000
     63       4.4885      0.00000
     64       5.2355      0.00000
     65       5.4334      0.00000
```

| eV | r²SCAN+rVV10 | HSE06 |
| --- | --- | --- |
| Slab (5×5×1): vacuum level | 1.878 | 1.713 |
| Slab: highest filled level | 0.327 | −0.243 |
| Slab: their difference | 1.551 | 1.956 |
| Crystal (5×5×1): highest filled level | 1.830 | 1.138 |
| Crystal: lowest empty level | 4.313 | 4.489 |
| Crystal: gap on that mesh | 2.483 | 3.351 |

HSE06 changes the ionisation energy by 1.956 − 1.551 = +0.405 eV, and the gap by +0.868 eV, to 3.35. The electron affinity therefore changes by −0.463 eV. These changes are applied to every face, which assumes that the thin slab's levels respond as the crystal's do. As a test, the thin slab's own gap goes from 0.774 to 1.285 eV, a change that differs from the crystal's by 0.357 eV. That is taken as the error of the shift, though it tests the gap and not the valence top alone.

## The alignment

| Face | Ionisation energy, r²SCAN+rVV10 (eV) | Electron affinity (eV) | Ionisation energy, shifted by HSE06 (eV) | Electron affinity (eV) |
| --- | --- | --- | --- | --- |
| (001) | 1.60 | −0.88 | 2.00 | −1.34 |

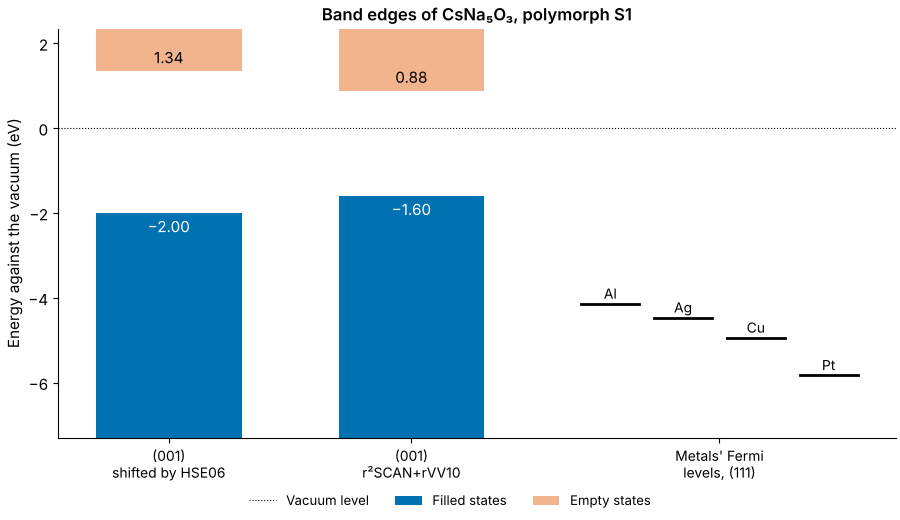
The band edges against the vacuum, face by face, beside the Fermi levels of metals as calculated in r²SCAN+rVV10.

In r²SCAN+rVV10 the (001) slab has an empty level 1.70 eV below the conduction bottom, mostly in the vacuum.

By the Schottky–Mott rule a metal of work function Φ has a barrier of Φ less the affinity for electrons, and of the ionisation energy less Φ for holes. A negative barrier means that carriers spill in. Real interfaces have states of their own, which draw the barriers toward a common value. The metals' work functions come from (111) slabs, calculated in r²SCAN+rVV10 by the same method. For each, the Fermi level and the planar average were:

```
Al, 9 layers, 20×20×1 mesh

 E-fermi :   4.0038     XC(G=0):  -7.6679     alpha+bet : -9.9940

−14.64 8.146; −13.14 8.146; −11.64 8.032; −10.14 3.371; −8.64 −3.695; −7.14 −11.490; −5.64 3.044; −4.14 −6.661; −2.64 −9.401; −1.14 3.188; 0.36 −9.142; 1.86 −6.858; 3.36 3.047; 4.86 −11.383; 6.36 −4.547; 7.86 2.814; 9.36 −13.411; 10.86 7.278; 12.36 8.130; 13.86 8.147; 15.36 8.145
```

So Al has 8.146 − (4.004) = 4.14 eV.

```
Ag, 9 layers, 20×20×1 mesh

 E-fermi :   3.0705     XC(G=0):  -8.9833     alpha+bet : -6.3007

−15.12 7.538; −13.62 7.537; −12.12 7.489; −10.62 5.384; −9.12 −10.134; −7.62 −4.396; −6.12 2.654; −4.62 −13.264; −3.12 0.235; −1.62 −0.237; −0.12 −13.071; 1.38 2.918; 2.88 −5.026; 4.38 −9.917; 5.88 3.656; 7.38 −9.875; 8.88 −4.741; 10.38 3.585; 11.88 7.450; 13.38 7.536; 14.88 7.538
```

So Ag has 7.538 − (3.070) = 4.47 eV.

```
Cu, 10 layers, 22×22×1 mesh

 E-fermi :   1.7365     XC(G=0):  -9.4817     alpha+bet : -7.3724

−14.81 6.679; −13.31 6.674; −11.81 6.627; −10.31 4.255; −8.81 −5.879; −7.31 −8.695; −5.81 −1.137; −4.31 0.255; −2.81 −7.567; −1.31 −7.301; 0.19 0.661; 1.69 −1.623; 3.19 −9.003; 4.69 −5.147; 6.19 1.355; 7.69 −3.765; 9.19 −9.046; 10.69 5.743; 12.19 6.656; 13.69 6.675; 15.19 6.680
```

So Cu has 6.679 − (1.736) = 4.94 eV.

```
Pt, 9 layers, 20×20×1 mesh

 E-fermi :   4.3449     XC(G=0): -10.1580     alpha+bet : -9.2344

−14.69 10.172; −13.19 10.170; −11.69 10.127; −10.19 6.765; −8.69 −10.223; −7.19 −10.721; −5.69 3.965; −4.19 −12.144; −2.69 −10.215; −1.19 3.995; 0.31 −12.902; 1.81 −9.117; 3.31 3.831; 4.81 −13.684; 6.31 −8.427; 7.81 4.113; 9.31 −14.334; 10.81 9.616; 12.31 10.164; 13.81 10.171; 15.31 10.172
```

So Pt has 10.172 − (4.345) = 5.83 eV.

The barriers are those on (001) in the HSE06-shifted levels, whose ionisation energy is 2.00 eV and affinity −1.34 eV.

| Metal | Φ on (111) (eV) | Barrier for electrons (eV) | Barrier for holes (eV) |
| --- | --- | --- | --- |
| Al | 4.14 | 5.49 | −2.14 |
| Ag | 4.47 | 5.81 | −2.46 |
| Cu | 4.94 | 6.29 | −2.94 |
| Pt | 5.83 | 7.17 | −3.82 |

## Wall times

VASP, r²SCAN+rVV10: the crystal of 18 atoms on a 6×6×2 mesh took 3 minutes on a machine with 16 CPU cores. VASP, HSE06 and r²SCAN+rVV10 together: the crystal of 18 atoms on a 5×5×1 mesh took 13 minutes on a machine with 60 CPU cores. VASP, HSE06 and r²SCAN+rVV10 together: the thin slab of 18 atoms on a 5×5×1 mesh took 30 minutes on a machine with 60 CPU cores.

## Result

On (001), the lowest of the faces that give band edges in DFT, the ionisation energy is 2.00 ± 0.36 eV and the electron affinity −1.34 ± 0.36 eV in the HSE06-shifted levels, with a gap of 3.35 eV. The error in eV is 0.005 for the inner cores' scatter, 0.029 for the last step of the relaxation, 0.005 for the mesh and 0.357 for the hybrid's shift, which combine as √(0.005² + 0.029² + 0.005² + 0.357²) = 0.358, and leaves out the functional's own. In r²SCAN+rVV10 they are 1.60 and −0.88 eV, which shows how much the functional matters. A negative affinity puts the conduction bottom above the vacuum.

By the Schottky–Mott rule, which ignores the interface's own states, the barrier for electrons from Al is 5.49 eV, and that for holes from Pt is none. Water's redox levels weren't simulated, so nothing is claimed about splitting it.

## Limits

The faces are clean and in vacuum. Water, adsorbates or another termination add dipoles, which would move these levels. Spin–orbit coupling is left out, and would move an edge that lies on a heavy element. (103) gives no band edges, since the inner cores' shifts scatter by 0.26 eV, so its middle isn't like the crystal.
